# The electronic structure of Cs15Na3Nb2V2AsPO24, state by state (part 1 of 2)

The nominal charges in Cs15Na3Nb2V2AsPO24 are Cs +1, Na +1, Nb +5, V +5, As +5, P +5 and O -2. A search with a learned interatomic potential found its low states, of which a few were chosen to stand for the rest. The states were relaxed in DFT (VASP 6.6.1, r²SCAN+rVV10, PAW, a cutoff of 600 eV, no spin-orbit coupling and no U), keeping their symmetry. They were picked by the potential's energies, as the lowest states of the close polymorphs and of some unlike ones, with samples of the orderings, so some low states are left out. The relaxations used a coarser k-mesh than the final energies and bands. A structure is given by its space group, its conventional cell in Å and degrees, and one atom of each site, with its Wyckoff position and fractional coordinates. Wave vectors and meshes refer to the primitive cell that was calculated, which isn't always the one printed. An atom's neighbours are those within 1.2 times the distance of its nearest, with each distance scaled by the two atoms' covalent radii, and any within the sum of those radii.

F1-1, one ordering of polymorph F2, has 48 atoms in the cell that was calculated.
Its relaxation, from the learned potential's structure, with the volume in Å³/atom, the pressure in GPa, the largest force in eV/Å and the energy in meV/atom above the last step's:
21.023 +0.15 0.332 +0.32
21.446 -0.49 0.327 +1.25
21.012 +0.03 0.042 +0.09
21.004 +0.01 0.126 +0.18
21.018 +0.03 0.017 0.00
Relaxed:
P1; a 8.432, b 8.712, c 14.266, α 89.4, β 74.4, γ 88.4
Cs 0.590 0.519 0.791
Cs 0.072 0.497 0.845
Cs 0.694 0.266 0.004
Cs 0.961 0.791 0.664
Cs 0.569 0.999 0.827
Cs 0.915 0.479 0.193
Cs 0.751 0.989 0.491
Cs 0.142 0.192 0.349
Cs 0.289 0.701 0.056
Cs 0.918 0.014 0.164
Cs 0.254 0.517 0.490
Cs 0.078 0.975 0.873
Cs 0.743 0.526 0.487
Cs 0.355 0.239 0.660
Cs 0.537 0.794 0.302
Na 0.274 0.972 0.514
Na 0.404 0.049 0.140
Na 0.425 0.442 0.202
Nb 0.903 0.254 0.664
Nb 0.743 0.737 0.016
V 0.104 0.765 0.322
V 0.581 0.252 0.337
As 0.242 0.237 0.010
P 0.428 0.766 0.636
O 0.954 0.459 0.650
O 0.458 0.771 0.523
O 0.281 0.043 0.010
O 0.953 0.725 0.032
O 0.617 0.581 0.088
O 0.696 0.233 0.645
O 0.647 0.926 0.060
O 0.054 0.137 0.573
O 0.287 0.308 0.110
O 0.766 0.724 0.883
O 0.782 0.217 0.335
O 0.189 0.584 0.292
O 0.902 0.766 0.319
O 0.041 0.270 0.014
O 0.115 0.816 0.436
O 0.362 0.312 0.905
O 0.551 0.448 0.335
O 0.211 0.895 0.239
O 0.894 0.194 0.791
O 0.348 0.612 0.676
O 0.311 0.904 0.679
O 0.450 0.173 0.439
O 0.595 0.780 0.660
O 0.538 0.183 0.234
Cs has 5 to 9 O at 2.82–3.61 Å (uncounted ones from 3.44); Na has 5 O at 2.29–2.53 Å; Nb has 4 O at 1.85–1.86 Å; V has 4 O at 1.71–1.72 Å; As has 4 O at 1.70–1.71 Å; P has 4 O at 1.55–1.56 Å.
By those neighbours, the Cs polyhedra share corners, edges and faces with one another and form a three-dimensional network; the Na polyhedra share edges with one another and form isolated groups; no two Nb share an anion; no two V share an anion; no two As share an anion; no two P share an anion. All the bonds between cations and anions together form a three-dimensional network.

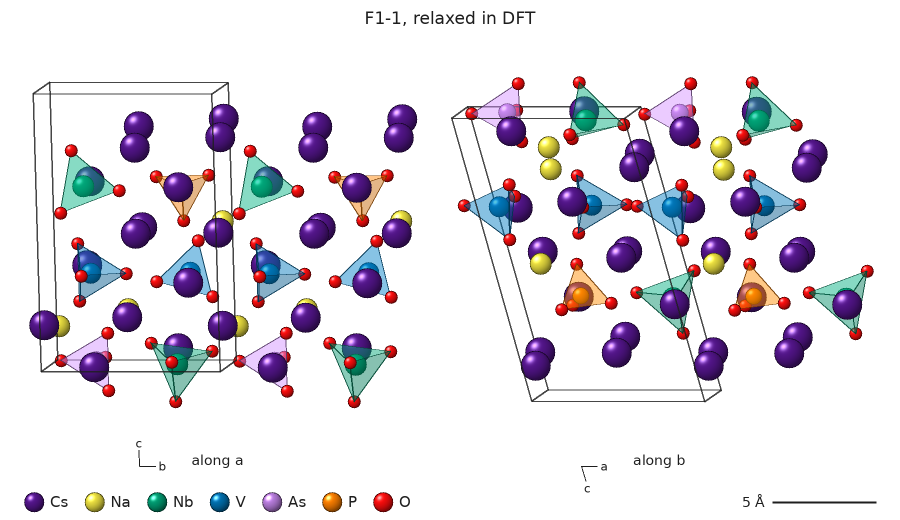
F1-1, relaxed in DFT, seen along a (left) and along b (right), with its conventional cell outlined. Polyhedra are drawn round Nb, V, As and P, and the bonds of Cs and Na are left out.

Volume 21.02 Å³/atom. Energy 0.0 meV/atom above DFT's lowest, where the learned potential had 0.0 above its own lowest of these.
On the final k-mesh, 3×3×2, the largest force is 0.018 eV/Å.
The gap is 4.14 eV, and direct to within 0.005 eV.
The valence top lies at k = (0.000, 0.000, 0.000) in the calculated cell's axes, and is 96% O p and 3% Cs p. Its inverse masses along x, y and z are 0.05, 0.40 and 0.01 per electron mass.
The conduction bottom lies at k = (0.000, 0.000, 0.500) in the calculated cell's axes, and is 77% V d, 15% O p and 4% Cs d. Its inverse masses along x, y and z are 0.43, 0.43 and 0.05 per electron mass.
The relaxation and the bands in r²SCAN+rVV10 took 49.42 CPU core-hours.
In our DFT code, on that code's own k-mesh, r²SCAN without rVV10 gives a gap of 4.16 eV and the hybrid with 34.3% exact exchange 7.19 eV. That share is 1/ε∞, with ε∞ = 2.91 from r²SCAN's linear response for F2-5, since this one's own ε∞ wasn't calculated. Adding the shift gives 7.17 eV.
The density of states per eV and atom, smeared by 0.1 eV, against the energy in eV from the valence top. An orbital's share counts only what lies in the atoms' spheres. Energies with no states are left out. Columns: total, O p, V d, As p, Nb s, Nb d, Cs p, Cs d.
-8.0: 0.38 0.03 0.00 0.00 0.00 0.00 0.22 0.00
-7.8: 0.84 0.02 0.00 0.00 0.00 0.00 0.63 0.00
-7.6: 1.29 0.03 0.00 0.00 0.00 0.00 1.00 0.00
-7.4: 1.31 0.03 0.00 0.00 0.00 0.00 1.05 0.00
-7.2: 0.93 0.02 0.00 0.00 0.00 0.00 0.76 0.00
-7.0: 1.16 0.02 0.00 0.00 0.00 0.00 0.96 0.00
-6.8: 1.15 0.02 0.00 0.00 0.00 0.00 0.97 0.00
-6.6: 1.28 0.03 0.00 0.00 0.00 0.00 1.08 0.00
-6.4: 1.03 0.02 0.00 0.00 0.00 0.00 0.88 0.00
-6.2: 0.18 0.01 0.00 0.00 0.00 0.00 0.13 0.00
-6.0: 0.14 0.03 0.00 0.00 0.00 0.00 0.06 0.00
-5.8: 0.01 0.00 0.00 0.00 0.00 0.00 0.00 0.00
-4.4: 0.03 0.01 0.00 0.00 0.00 0.00 0.00 0.00
-4.2: 0.39 0.20 0.00 0.01 0.00 0.00 0.02 0.00
-4.0: 0.50 0.25 0.00 0.07 0.00 0.00 0.03 0.00
-3.8: 0.30 0.15 0.00 0.06 0.00 0.00 0.02 0.00
-3.6: 0.05 0.02 0.00 0.01 0.00 0.00 0.00 0.00
-3.0: 0.25 0.13 0.04 0.00 0.00 0.01 0.01 0.00
-2.8: 1.20 0.62 0.17 0.00 0.00 0.08 0.03 0.00
-2.6: 1.59 0.81 0.16 0.00 0.00 0.14 0.06 0.01
-2.4: 1.02 0.51 0.08 0.00 0.00 0.09 0.05 0.01
-2.2: 0.30 0.17 0.01 0.00 0.00 0.01 0.01 0.00
-2.0: 0.50 0.31 0.00 0.00 0.00 0.00 0.01 0.00
-1.8: 0.51 0.32 0.00 0.00 0.04 0.00 0.01 0.00
-1.6: 0.90 0.57 0.00 0.00 0.04 0.00 0.03 0.01
-1.4: 1.26 0.80 0.00 0.00 0.01 0.00 0.05 0.01
-1.2: 0.85 0.55 0.00 0.00 0.00 0.00 0.03 0.01
-1.0: 0.86 0.55 0.00 0.00 0.00 0.01 0.03 0.01
-0.8: 1.05 0.70 0.00 0.00 0.00 0.00 0.03 0.01
-0.6: 1.33 0.93 0.00 0.00 0.00 0.00 0.03 0.01
-0.4: 1.04 0.74 0.00 0.00 0.00 0.00 0.02 0.01
-0.2: 0.36 0.26 0.00 0.00 0.00 0.00 0.01 0.00
0.0: 0.31 0.23 0.00 0.00 0.00 0.00 0.01 0.00
0.2: 0.01 0.01 0.00 0.00 0.00 0.00 0.00 0.00
4.0: 0.03 0.00 0.02 0.00 0.00 0.00 0.00 0.00
4.2: 0.44 0.07 0.28 0.00 0.00 0.00 0.00 0.01
4.4: 0.37 0.06 0.23 0.00 0.00 0.00 0.00 0.01
4.6: 0.09 0.01 0.01 0.00 0.00 0.00 0.00 0.01
4.8: 0.11 0.01 0.00 0.00 0.00 0.00 0.01 0.01
5.0: 0.20 0.02 0.03 0.00 0.00 0.01 0.00 0.03
5.2: 0.43 0.05 0.06 0.00 0.00 0.04 0.01 0.05
5.4: 0.85 0.11 0.15 0.00 0.00 0.12 0.01 0.09
5.6: 1.04 0.15 0.18 0.00 0.00 0.16 0.01 0.10
5.8: 0.81 0.11 0.10 0.00 0.00 0.09 0.01 0.11
6.0: 0.62 0.07 0.04 0.00 0.00 0.05 0.01 0.11

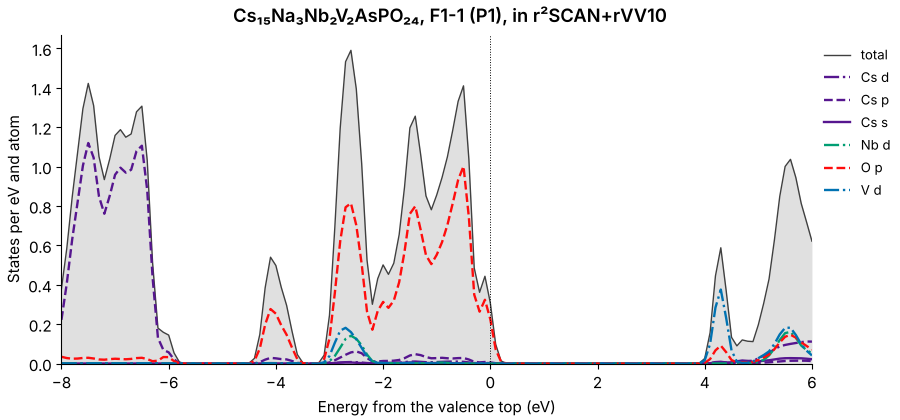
Density of states of F1-1, smeared by 0.1 eV. The gap on the k-mesh is 4.14 eV. The valence top has most weight on O p, and the conduction bottom on V d. No bands along a path were calculated for this cell of 48 atoms.

F1-47, an ordering of polymorph F2, has 48 atoms in the cell that was calculated.
Its relaxation, from the learned potential's structure, with the volume in Å³/atom, the pressure in GPa, the largest force in eV/Å and the energy in meV/atom above the last step's:
21.028 +0.14 0.335 +0.65
21.451 -0.52 0.328 +1.48
21.029 +0.02 0.043 +0.31
21.052 -0.06 0.102 +0.31
21.043 -0.01 0.050 +0.19
21.053 -0.05 0.127 +0.18
21.055 -0.05 0.126 +0.11
21.046 +0.02 0.063 +0.08
21.049 +0.01 0.116 +0.03
21.052 +0.04 0.122 +0.04
21.056 -0.02 0.096 +0.02
21.052 +0.04 0.073 +0.01
21.055 +0.01 0.022 0.00
Relaxed:
P1; a 8.402, b 8.521, c 14.672, α 89.6, β 74.2, γ 89.6
Cs 0.605 0.505 0.790
Cs 0.091 0.509 0.845
Cs 0.696 0.293 0.001
Cs 0.977 0.805 0.661
Cs 0.570 0.993 0.837
Cs 0.912 0.479 0.182
Cs 0.740 0.986 0.488
Cs 0.138 0.211 0.335
Cs 0.297 0.700 0.039
Cs 0.923 0.022 0.157
Cs 0.264 0.511 0.491
Cs 0.044 0.995 0.893
Cs 0.734 0.514 0.492
Cs 0.355 0.193 0.661
Cs 0.544 0.800 0.290
Na 0.263 0.986 0.487
Na 0.413 0.051 0.131
Na 0.426 0.445 0.197
Nb 0.096 0.757 0.318
Nb 0.906 0.259 0.659
V 0.424 0.748 0.657
V 0.584 0.256 0.327
As 0.735 0.739 0.023
P 0.254 0.246 0.011
O 0.949 0.470 0.638
O 0.405 0.818 0.550
O 0.282 0.065 0.008
O 0.932 0.727 0.033
O 0.612 0.609 0.098
O 0.700 0.220 0.642
O 0.659 0.924 0.050
O 0.065 0.143 0.572
O 0.292 0.309 0.103
O 0.740 0.699 0.909
O 0.783 0.219 0.331
O 0.183 0.557 0.290
O 0.879 0.762 0.314
O 0.072 0.283 0.012
O 0.103 0.813 0.439
O 0.371 0.323 0.922
O 0.553 0.455 0.328
O 0.217 0.899 0.230
O 0.901 0.212 0.784
O 0.384 0.551 0.664
O 0.290 0.842 0.751
O 0.449 0.173 0.425
O 0.622 0.779 0.661
O 0.550 0.188 0.224
Cs has 5 to 8 O at 2.82–3.71 Å (uncounted ones from 3.47); Na has 4 or 5 O at 2.21–2.50 Å; Nb has 4 O at 1.84–1.86 Å; V has 4 O at 1.71–1.72 Å; As has 4 O at 1.70–1.71 Å; P has 4 O at 1.55–1.56 Å.
By those neighbours, the Cs polyhedra share corners, edges and faces with one another and form a three-dimensional network; the Na polyhedra share edges with one another and form isolated groups; no two Nb share an anion; no two V share an anion; no two As share an anion; no two P share an anion. All the bonds between cations and anions together form a three-dimensional network.

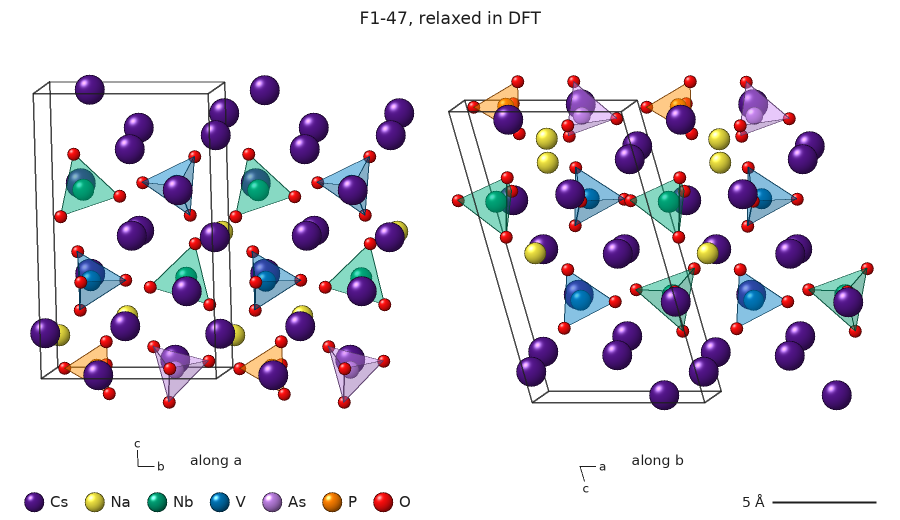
F1-47, relaxed in DFT, seen along a (left) and along b (right), with its conventional cell outlined. Polyhedra are drawn round Nb, V, As and P, and the bonds of Cs and Na are left out.

Volume 21.06 Å³/atom. Energy +1.4 meV/atom above DFT's lowest, where the learned potential had +2.4 above its own lowest of these.
On the final k-mesh, 3×3×2, the largest force is 0.023 eV/Å.
The gap is 4.23 eV, and direct to within 0.005 eV.
The valence top lies at k = (0.000, 0.000, 0.000) in the calculated cell's axes, and is 97% O p. Its inverse masses along x, y and z are 0.04, 0.05 and 0.03 per electron mass.
The conduction bottom lies at k = (0.000, 0.000, 0.500) in the calculated cell's axes, and is 76% V d, 16% O p and 3% Cs d. Its inverse masses along x, y and z are 0.28, 0.20 and 0.01 per electron mass.
The relaxation and the bands in r²SCAN+rVV10 took 100.6 CPU core-hours.
In our DFT code, on that code's own k-mesh, r²SCAN without rVV10 gives a gap of 4.25 eV and the hybrid with 34.3% exact exchange 7.30 eV. That share is 1/ε∞, with ε∞ = 2.91 from r²SCAN's linear response for F2-5, since this one's own ε∞ wasn't calculated. Adding the shift gives 7.29 eV.
The density of states per eV and atom, smeared by 0.1 eV, against the energy in eV from the valence top. An orbital's share counts only what lies in the atoms' spheres. Energies with no states are left out. Columns: total, O p, V d, As p, Nb s, Nb d, Cs p, Cs d.
-8.0: 0.28 0.03 0.00 0.00 0.00 0.00 0.15 0.00
-7.8: 0.96 0.03 0.00 0.00 0.00 0.00 0.73 0.00
-7.6: 1.37 0.03 0.00 0.00 0.00 0.00 1.07 0.00
-7.4: 1.16 0.03 0.00 0.00 0.00 0.00 0.92 0.00
-7.2: 1.01 0.03 0.00 0.00 0.00 0.00 0.81 0.00
-7.0: 1.19 0.03 0.00 0.00 0.00 0.00 0.98 0.00
-6.8: 1.07 0.02 0.00 0.00 0.00 0.00 0.89 0.00
-6.6: 1.42 0.03 0.00 0.00 0.00 0.00 1.20 0.00
-6.4: 0.97 0.02 0.00 0.00 0.00 0.00 0.84 0.00
-6.2: 0.17 0.01 0.00 0.00 0.00 0.00 0.13 0.00
-6.0: 0.15 0.04 0.00 0.00 0.00 0.00 0.06 0.00
-5.8: 0.01 0.00 0.00 0.00 0.00 0.00 0.00 0.00
-4.4: 0.02 0.01 0.00 0.00 0.00 0.00 0.00 0.00
-4.2: 0.30 0.16 0.00 0.01 0.00 0.00 0.01 0.00
-4.0: 0.51 0.26 0.00 0.06 0.00 0.00 0.03 0.00
-3.8: 0.35 0.17 0.00 0.07 0.00 0.00 0.02 0.00
-3.6: 0.07 0.04 0.00 0.02 0.00 0.00 0.01 0.00
-3.0: 0.23 0.12 0.03 0.00 0.00 0.02 0.01 0.00
-2.8: 1.09 0.56 0.14 0.00 0.00 0.08 0.03 0.00
-2.6: 1.55 0.79 0.17 0.00 0.00 0.13 0.05 0.01
-2.4: 1.12 0.56 0.10 0.00 0.00 0.10 0.06 0.01
-2.2: 0.24 0.13 0.01 0.00 0.00 0.02 0.01 0.00
-2.0: 0.46 0.29 0.00 0.00 0.01 0.00 0.01 0.00
-1.8: 0.55 0.35 0.00 0.00 0.04 0.00 0.02 0.00
-1.6: 0.86 0.55 0.00 0.00 0.04 0.00 0.02 0.01
-1.4: 1.18 0.75 0.00 0.00 0.01 0.00 0.04 0.01
-1.2: 1.02 0.66 0.00 0.00 0.00 0.00 0.04 0.01
-1.0: 0.83 0.54 0.00 0.00 0.00 0.00 0.03 0.01
-0.8: 1.05 0.70 0.00 0.00 0.00 0.00 0.03 0.01
-0.6: 1.23 0.85 0.00 0.00 0.00 0.00 0.02 0.01
-0.4: 1.16 0.83 0.00 0.00 0.00 0.00 0.02 0.01
-0.2: 0.28 0.20 0.00 0.00 0.00 0.00 0.00 0.00
0.0: 0.44 0.32 0.00 0.00 0.00 0.00 0.01 0.00
0.2: 0.03 0.03 0.00 0.00 0.00 0.00 0.00 0.00
4.0: 0.01 0.00 0.01 0.00 0.00 0.00 0.00 0.00
4.2: 0.35 0.05 0.22 0.00 0.00 0.00 0.00 0.01
4.4: 0.45 0.07 0.28 0.00 0.00 0.00 0.00 0.01
4.6: 0.04 0.00 0.02 0.00 0.00 0.00 0.00 0.00
4.8: 0.06 0.00 0.00 0.00 0.00 0.00 0.00 0.00
5.0: 0.14 0.01 0.01 0.00 0.00 0.00 0.00 0.01
5.2: 0.47 0.05 0.07 0.00 0.00 0.03 0.01 0.06
5.4: 0.83 0.10 0.13 0.00 0.00 0.12 0.01 0.09
5.6: 0.96 0.14 0.16 0.00 0.00 0.17 0.01 0.09
5.8: 0.75 0.10 0.11 0.00 0.00 0.09 0.01 0.10
6.0: 0.68 0.08 0.06 0.00 0.00 0.06 0.01 0.12

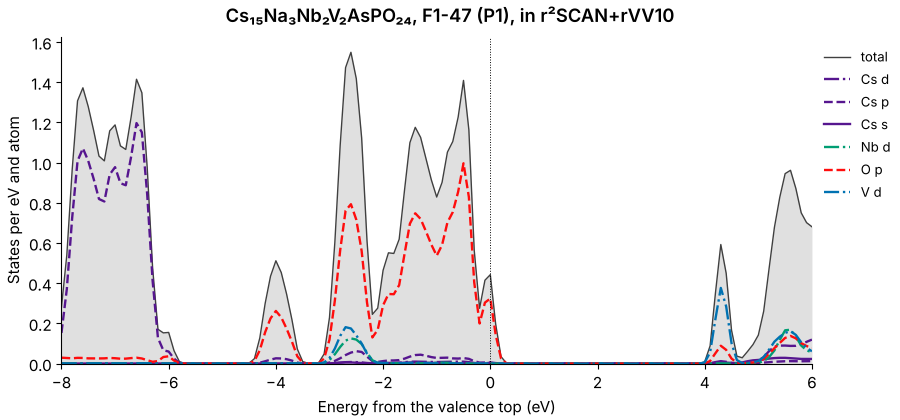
Density of states of F1-47, smeared by 0.1 eV. The gap on the k-mesh is 4.23 eV. The valence top has most weight on O p, and the conduction bottom on V d. No bands along a path were calculated for this cell of 48 atoms.

F1-6, an ordering of polymorph F2, has 48 atoms in the cell that was calculated.
Its relaxation, from the learned potential's structure, with the volume in Å³/atom, the pressure in GPa, the largest force in eV/Å and the energy in meV/atom above the last step's:
20.981 +0.15 0.308 +0.38
21.403 -0.40 0.306 +1.31
20.928 +0.09 0.043 +0.07
20.908 +0.11 0.084 +0.16
20.937 +0.09 0.013 0.00
Relaxed:
P1; a 8.432, b 8.641, c 14.352, α 89.3, β 74.1, γ 88.0
Cs 0.597 0.515 0.788
Cs 0.073 0.494 0.843
Cs 0.692 0.277 0.000
Cs 0.958 0.790 0.665
Cs 0.574 0.001 0.827
Cs 0.911 0.475 0.191
Cs 0.748 0.995 0.497
Cs 0.140 0.199 0.349
Cs 0.293 0.695 0.048
Cs 0.916 0.018 0.160
Cs 0.255 0.509 0.496
Cs 0.073 0.979 0.873
Cs 0.739 0.516 0.492
Cs 0.363 0.236 0.665
Cs 0.538 0.799 0.308
Na 0.267 0.978 0.521
Na 0.408 0.051 0.136
Na 0.426 0.442 0.204
Nb 0.099 0.761 0.325
Nb 0.743 0.740 0.017
V 0.579 0.251 0.337
V 0.245 0.237 0.004
As 0.906 0.256 0.665
P 0.426 0.765 0.638
O 0.950 0.448 0.653
O 0.457 0.774 0.526
O 0.282 0.040 0.006
O 0.953 0.726 0.033
O 0.615 0.589 0.092
O 0.714 0.236 0.650
O 0.653 0.936 0.052
O 0.048 0.151 0.580
O 0.300 0.315 0.101
O 0.768 0.717 0.885
O 0.781 0.213 0.335
O 0.183 0.560 0.297
O 0.881 0.766 0.323
O 0.041 0.273 0.013
O 0.113 0.823 0.445
O 0.359 0.305 0.895
O 0.550 0.448 0.336
O 0.216 0.897 0.231
O 0.902 0.199 0.780
O 0.352 0.607 0.676
O 0.304 0.900 0.683
O 0.449 0.173 0.440
O 0.593 0.782 0.662
O 0.537 0.182 0.235
Cs has 5 to 8 O at 2.86–3.65 Å (uncounted ones from 3.59); Na has 5 O at 2.27–2.52 Å; Nb has 4 O at 1.84–1.86 Å; V has 4 O at 1.71–1.73 Å; As has 4 O at 1.70–1.71 Å; P has 4 O at 1.55 Å.
By those neighbours, the Cs polyhedra share corners, edges and faces with one another and form a three-dimensional network; the Na polyhedra share edges with one another and form isolated groups; no two Nb share an anion; no two V share an anion; no two As share an anion; no two P share an anion. All the bonds between cations and anions together form a three-dimensional network.

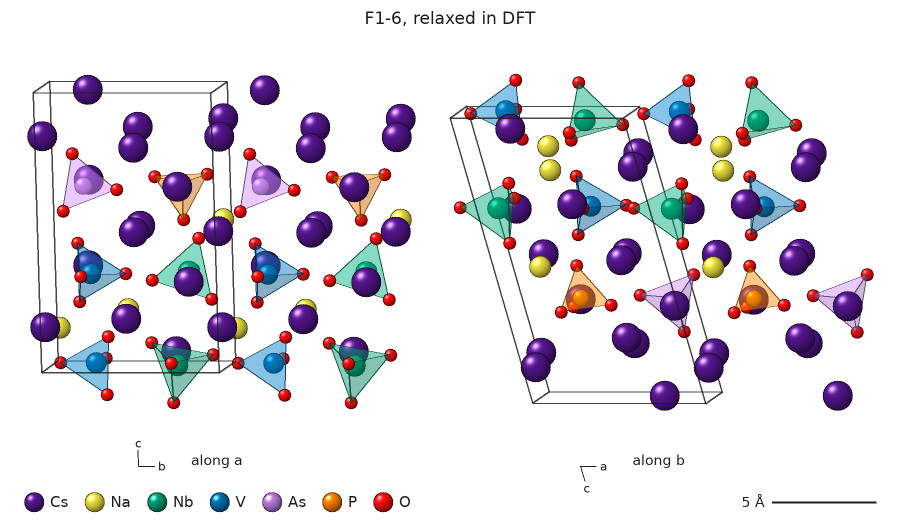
F1-6, relaxed in DFT, seen along a (left) and along b (right), with its conventional cell outlined. Polyhedra are drawn round Nb, V, As and P, and the bonds of Cs and Na are left out.

Volume 20.94 Å³/atom. Energy +0.3 meV/atom above DFT's lowest, where the learned potential had +0.5 above its own lowest of these.
On the final k-mesh, 3×3×2, the largest force is 0.014 eV/Å.
The gap is 4.19 eV, and direct to within 0.005 eV.
The valence top lies at k = (0.000, 0.000, 0.000) in the calculated cell's axes, and is 96% O p and 3% Cs p. Its inverse masses along x, y and z are 0.06, 0.41 and 0.01 per electron mass.
The conduction bottom lies at k = (0.000, 0.000, 0.500) in the calculated cell's axes, and is 76% V d, 16% O p and 4% Cs d. Its inverse masses along x, y and z are 0.29, 0.16 and 0.30 per electron mass.
The relaxation and the bands in r²SCAN+rVV10 took 53.85 CPU core-hours.
In our DFT code, on that code's own k-mesh, r²SCAN without rVV10 gives a gap of 4.20 eV and the hybrid with 34.3% exact exchange 7.22 eV. That share is 1/ε∞, with ε∞ = 2.91 from r²SCAN's linear response for F2-5, since this one's own ε∞ wasn't calculated. Adding the shift gives 7.21 eV.
The density of states per eV and atom, smeared by 0.1 eV, against the energy in eV from the valence top. An orbital's share counts only what lies in the atoms' spheres. Energies with no states are left out. Columns: total, O p, V d, As p, Nb s, Nb d, Cs p, Cs d.
-8.0: 0.41 0.03 0.00 0.00 0.00 0.00 0.27 0.00
-7.8: 0.80 0.02 0.00 0.00 0.00 0.00 0.60 0.00
-7.6: 1.20 0.03 0.00 0.00 0.00 0.00 0.94 0.00
-7.4: 1.19 0.03 0.00 0.00 0.00 0.00 0.95 0.00
-7.2: 0.95 0.02 0.00 0.00 0.00 0.00 0.77 0.00
-7.0: 1.13 0.02 0.00 0.00 0.00 0.00 0.93 0.00
-6.8: 1.13 0.03 0.00 0.00 0.00 0.00 0.93 0.00
-6.6: 1.35 0.03 0.00 0.00 0.00 0.00 1.13 0.00
-6.4: 1.07 0.02 0.00 0.00 0.00 0.00 0.92 0.00
-6.2: 0.22 0.01 0.00 0.00 0.00 0.00 0.18 0.00
-6.0: 0.16 0.04 0.00 0.00 0.00 0.00 0.07 0.00
-5.8: 0.02 0.00 0.00 0.00 0.00 0.00 0.01 0.00
-4.4: 0.01 0.01 0.00 0.00 0.00 0.00 0.00 0.00
-4.2: 0.30 0.15 0.00 0.00 0.00 0.00 0.02 0.00
-4.0: 0.34 0.17 0.00 0.01 0.00 0.00 0.02 0.00
-3.8: 0.40 0.20 0.00 0.09 0.00 0.00 0.02 0.00
-3.6: 0.20 0.10 0.00 0.05 0.00 0.00 0.01 0.00
-3.4: 0.01 0.00 0.00 0.00 0.00 0.00 0.00 0.00
-3.2: 0.02 0.01 0.00 0.00 0.00 0.00 0.00 0.00
-3.0: 0.34 0.17 0.04 0.00 0.00 0.02 0.01 0.00
-2.8: 1.19 0.62 0.14 0.00 0.00 0.10 0.03 0.01
-2.6: 1.60 0.82 0.19 0.00 0.00 0.13 0.06 0.01
-2.4: 0.91 0.45 0.08 0.00 0.00 0.08 0.05 0.00
-2.2: 0.22 0.12 0.01 0.00 0.00 0.01 0.01 0.00
-2.0: 0.54 0.34 0.00 0.00 0.01 0.00 0.01 0.00
-1.8: 0.52 0.33 0.00 0.00 0.06 0.00 0.01 0.00
-1.6: 0.70 0.44 0.00 0.00 0.02 0.00 0.02 0.01
-1.4: 1.26 0.80 0.00 0.00 0.00 0.00 0.05 0.01
-1.2: 0.91 0.58 0.00 0.00 0.00 0.00 0.03 0.01
-1.0: 1.12 0.73 0.00 0.00 0.00 0.00 0.04 0.01
-0.8: 1.06 0.72 0.00 0.00 0.00 0.00 0.03 0.01
-0.6: 0.99 0.70 0.00 0.00 0.00 0.00 0.02 0.01
-0.4: 1.08 0.77 0.00 0.00 0.00 0.00 0.02 0.01
-0.2: 0.48 0.35 0.00 0.00 0.00 0.00 0.01 0.00
0.0: 0.37 0.27 0.00 0.00 0.00 0.00 0.01 0.00
0.2: 0.02 0.01 0.00 0.00 0.00 0.00 0.00 0.00
4.0: 0.02 0.00 0.01 0.00 0.00 0.00 0.00 0.00
4.2: 0.42 0.06 0.27 0.00 0.00 0.00 0.00 0.01
4.4: 0.40 0.06 0.25 0.00 0.00 0.00 0.00 0.01
4.6: 0.07 0.00 0.01 0.00 0.00 0.00 0.00 0.01
4.8: 0.14 0.01 0.01 0.00 0.00 0.00 0.01 0.02
5.0: 0.15 0.01 0.01 0.00 0.00 0.01 0.00 0.02
5.2: 0.48 0.05 0.07 0.00 0.00 0.05 0.01 0.06
5.4: 0.89 0.12 0.15 0.00 0.00 0.14 0.01 0.09
5.6: 0.91 0.13 0.17 0.00 0.00 0.14 0.01 0.08
5.8: 0.71 0.10 0.09 0.00 0.00 0.09 0.01 0.09
6.0: 0.68 0.08 0.05 0.00 0.00 0.05 0.01 0.13

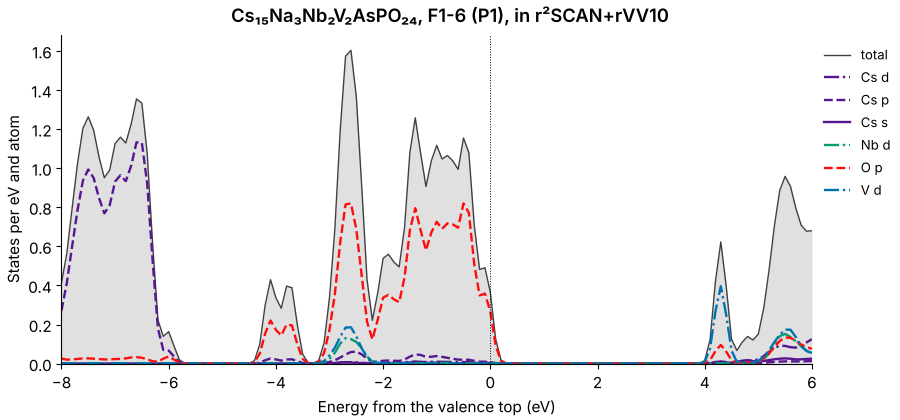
Density of states of F1-6, smeared by 0.1 eV. The gap on the k-mesh is 4.19 eV. The valence top has most weight on O p, and the conduction bottom on V d. No bands along a path were calculated for this cell of 48 atoms.

F1-SQS, a special quasirandom structure of polymorph F2, has 48 atoms in the cell that was calculated.
Its relaxation, from the learned potential's structure, with the volume in Å³/atom, the pressure in GPa, the largest force in eV/Å and the energy in meV/atom above the last step's:
21.040 +0.15 0.327 +0.33
21.464 -0.38 0.319 +1.27
20.992 +0.10 0.044 +0.09
20.962 +0.13 0.106 +0.18
21.012 +0.08 0.037 0.00
Relaxed:
P1; a 8.414, b 8.649, c 14.399, α 89.6, β 74.3, γ 88.4
Cs 0.612 0.496 0.784
Cs 0.071 0.486 0.839
Cs 0.686 0.276 0.007
Cs 0.966 0.789 0.670
Cs 0.577 0.005 0.824
Cs 0.918 0.488 0.191
Cs 0.763 0.987 0.495
Cs 0.140 0.196 0.344
Cs 0.293 0.701 0.040
Cs 0.925 0.011 0.160
Cs 0.249 0.519 0.492
Cs 0.055 0.995 0.879
Cs 0.762 0.518 0.491
Cs 0.363 0.231 0.657
Cs 0.537 0.801 0.304
Na 0.255 0.982 0.513
Na 0.405 0.044 0.135
Na 0.416 0.455 0.202
Nb 0.582 0.254 0.336
Nb 0.742 0.739 0.013
V 0.429 0.761 0.644
V 0.102 0.764 0.321
As 0.239 0.244 0.011
P 0.909 0.246 0.660
O 0.960 0.418 0.645
O 0.446 0.789 0.523
O 0.281 0.049 0.007
O 0.951 0.725 0.032
O 0.610 0.590 0.089
O 0.735 0.231 0.644
O 0.653 0.935 0.048
O 0.036 0.140 0.588
O 0.276 0.310 0.115
O 0.767 0.714 0.882
O 0.799 0.215 0.336
O 0.178 0.578 0.298
O 0.901 0.772 0.318
O 0.038 0.276 0.013
O 0.112 0.823 0.434
O 0.362 0.328 0.912
O 0.550 0.466 0.335
O 0.215 0.887 0.235
O 0.901 0.199 0.766
O 0.354 0.581 0.676
O 0.300 0.903 0.709
O 0.436 0.171 0.444
O 0.622 0.772 0.662
O 0.538 0.183 0.225
Cs has 4 to 8 O at 2.82–3.76 Å (uncounted ones from 3.45); Na has 4 or 5 O at 2.29–2.60 Å; Nb has 4 O at 1.84–1.86 Å; V has 4 O at 1.71–1.73 Å; As has 4 O at 1.69–1.71 Å; P has 4 O at 1.55–1.56 Å.
By those neighbours, the Cs polyhedra share corners, edges and faces with one another and form a three-dimensional network; the Na polyhedra share edges with one another and form isolated groups; no two Nb share an anion; no two V share an anion; no two As share an anion; no two P share an anion. All the bonds between cations and anions together form a three-dimensional network.

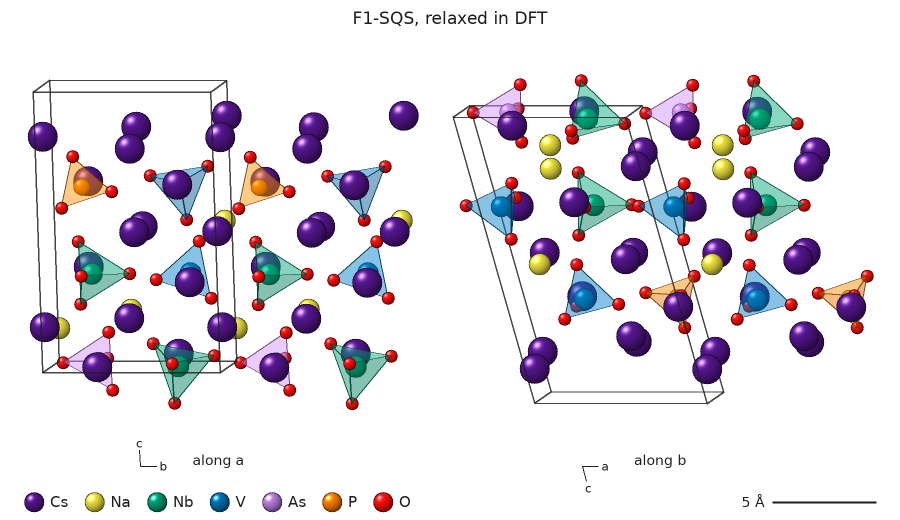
F1-SQS, relaxed in DFT, seen along a (left) and along b (right), with its conventional cell outlined. Polyhedra are drawn round Nb, V, As and P, and the bonds of Cs and Na are left out.

Volume 21.01 Å³/atom. Energy +5.2 meV/atom above DFT's lowest, where the learned potential had +5.3 above its own lowest of these.
On the final k-mesh, 3×3×2, the largest force is 0.039 eV/Å.
The gap is 3.98 eV, and direct to within 0.005 eV.
The valence top lies at k = (0.000, 0.000, 0.500) in the calculated cell's axes, and is 96% O p. Its inverse masses along x, y and z are 0.00, 0.16 and 0.00 per electron mass.
The conduction bottom lies at k = (0.000, 0.000, 0.000) in the calculated cell's axes, and is 76% V d, 15% O p and 4% Cs d. Its inverse masses along x, y and z are 0.35, 0.26 and 0.13 per electron mass.
The relaxation and the bands in r²SCAN+rVV10 took 54.25 CPU core-hours.
In our DFT code, on that code's own k-mesh, r²SCAN without rVV10 gives a gap of 4.00 eV and the hybrid with 34.3% exact exchange 7.07 eV. That share is 1/ε∞, with ε∞ = 2.91 from r²SCAN's linear response for F2-5, since this one's own ε∞ wasn't calculated. Adding the shift gives 7.06 eV.
The density of states per eV and atom, smeared by 0.1 eV, against the energy in eV from the valence top. An orbital's share counts only what lies in the atoms' spheres. Energies with no states are left out. Columns: total, O p, V d, As p, Nb s, Nb d, Cs p, Cs d.
-8.0: 0.87 0.02 0.00 0.00 0.00 0.00 0.66 0.00
-7.8: 1.33 0.03 0.00 0.00 0.00 0.00 1.03 0.00
-7.6: 1.10 0.02 0.00 0.00 0.00 0.00 0.88 0.00
-7.4: 0.89 0.02 0.00 0.00 0.00 0.00 0.71 0.00
-7.2: 1.13 0.03 0.00 0.00 0.00 0.00 0.93 0.00
-7.0: 1.15 0.02 0.00 0.00 0.00 0.00 0.97 0.00
-6.8: 1.34 0.03 0.00 0.00 0.00 0.00 1.14 0.00
-6.6: 1.11 0.02 0.00 0.00 0.00 0.00 0.94 0.00
-6.4: 0.22 0.01 0.00 0.00 0.00 0.00 0.18 0.00
-6.2: 0.16 0.04 0.00 0.00 0.00 0.00 0.06 0.00
-6.0: 0.03 0.01 0.00 0.00 0.00 0.00 0.01 0.00
-4.4: 0.05 0.03 0.00 0.01 0.00 0.00 0.00 0.00
-4.2: 0.57 0.29 0.00 0.06 0.00 0.00 0.03 0.00
-4.0: 0.57 0.29 0.00 0.06 0.00 0.00 0.04 0.00
-3.8: 0.06 0.03 0.00 0.01 0.00 0.00 0.01 0.00
-3.4: 0.01 0.00 0.00 0.00 0.00 0.00 0.00 0.00
-3.2: 0.33 0.17 0.02 0.00 0.00 0.04 0.01 0.00
-3.0: 1.28 0.66 0.15 0.00 0.00 0.11 0.03 0.01
-2.8: 1.52 0.77 0.17 0.00 0.00 0.12 0.06 0.01
-2.6: 0.95 0.47 0.10 0.00 0.00 0.07 0.05 0.01
-2.4: 0.17 0.09 0.01 0.00 0.00 0.01 0.01 0.00
-2.2: 0.32 0.20 0.00 0.00 0.01 0.00 0.01 0.00
-2.0: 0.63 0.39 0.00 0.00 0.06 0.00 0.02 0.00
-1.8: 0.79 0.49 0.00 0.00 0.02 0.00 0.02 0.01
-1.6: 1.15 0.73 0.00 0.00 0.00 0.00 0.04 0.01
-1.4: 1.30 0.84 0.00 0.00 0.00 0.00 0.05 0.01
-1.2: 0.99 0.65 0.00 0.00 0.00 0.00 0.03 0.01
-1.0: 0.97 0.66 0.00 0.00 0.00 0.00 0.03 0.01
-0.8: 1.26 0.89 0.00 0.00 0.00 0.00 0.03 0.01
-0.6: 0.97 0.69 0.00 0.00 0.00 0.00 0.02 0.01
-0.4: 0.08 0.06 0.00 0.00 0.00 0.00 0.00 0.00
-0.2: 0.15 0.11 0.00 0.00 0.00 0.00 0.00 0.00
0.0: 0.45 0.33 0.00 0.00 0.00 0.00 0.01 0.00
0.2: 0.03 0.02 0.00 0.00 0.00 0.00 0.00 0.00
3.8: 0.01 0.00 0.01 0.00 0.00 0.00 0.00 0.00
4.0: 0.36 0.05 0.23 0.00 0.00 0.00 0.00 0.01
4.2: 0.45 0.07 0.29 0.00 0.00 0.00 0.00 0.01
4.4: 0.05 0.00 0.01 0.00 0.00 0.00 0.00 0.00
4.6: 0.11 0.01 0.00 0.00 0.00 0.00 0.00 0.01
4.8: 0.23 0.02 0.02 0.00 0.00 0.01 0.01 0.03
5.0: 0.47 0.05 0.06 0.00 0.00 0.05 0.01 0.06
5.2: 0.84 0.11 0.13 0.00 0.00 0.15 0.01 0.08
5.4: 0.89 0.13 0.17 0.00 0.00 0.14 0.01 0.08
5.6: 0.74 0.10 0.10 0.00 0.00 0.08 0.01 0.10
5.8: 0.74 0.09 0.06 0.00 0.00 0.06 0.02 0.13
6.0: 0.65 0.07 0.04 0.00 0.00 0.04 0.01 0.13

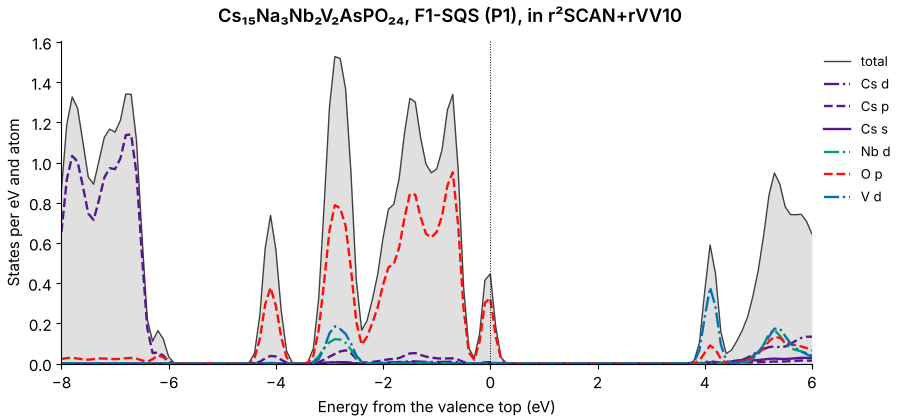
Density of states of F1-SQS, smeared by 0.1 eV. The gap on the k-mesh is 3.98 eV. The valence top has most weight on O p, and the conduction bottom on V d. No bands along a path were calculated for this cell of 48 atoms.

F2-1, one ordering of polymorph F2, has 48 atoms in the cell that was calculated.
Its relaxation, from the learned potential's structure, with the volume in Å³/atom, the pressure in GPa, the largest force in eV/Å and the energy in meV/atom above the last step's:
21.024 +0.14 0.332 +0.33
21.447 -0.49 0.326 +1.26
21.013 +0.03 0.042 +0.09
21.002 +0.01 0.130 +0.17
21.017 +0.03 0.018 0.00
Relaxed:
P1; a 8.432, b 8.712, c 14.265, α 89.4, β 74.4, γ 88.4
Cs 0.996 0.223 0.541
Cs 0.833 0.727 0.861
Cs 0.172 0.765 0.157
Cs 0.990 0.745 0.513
Cs 0.836 0.262 0.832
Cs 0.273 0.488 0.328
Cs 0.612 0.514 0.672
Cs 0.060 0.440 0.016
Cs 0.508 0.767 0.458
Cs 0.670 0.237 0.158
Cs 0.487 0.247 0.495
Cs 0.661 0.774 0.155
Cs 0.879 0.040 0.331
Cs 0.207 0.949 0.724
Cs 0.455 0.042 0.969
Na 0.193 0.220 0.181
Na 0.323 0.297 0.807
Na 0.343 0.690 0.870
Nb 0.661 0.985 0.684
Nb 0.821 0.502 0.332
V 0.022 0.013 0.990
V 0.499 0.500 0.004
As 0.160 0.485 0.677
P 0.346 0.014 0.303
O 0.614 0.482 0.313
O 0.959 0.518 0.681
O 0.368 0.421 0.107
O 0.872 0.707 0.318
O 0.205 0.556 0.778
O 0.700 0.465 0.003
O 0.199 0.291 0.678
O 0.108 0.832 0.959
O 0.812 0.442 0.459
O 0.280 0.560 0.573
O 0.129 0.143 0.906
O 0.972 0.385 0.240
O 0.229 0.152 0.347
O 0.684 0.972 0.551
O 0.820 0.014 0.986
O 0.513 0.028 0.328
O 0.871 0.973 0.700
O 0.033 0.064 0.104
O 0.565 0.174 0.728
O 0.456 0.431 0.902
O 0.266 0.861 0.344
O 0.535 0.830 0.756
O 0.469 0.696 0.003
O 0.377 0.019 0.191
Cs has 5 to 9 O at 2.82–3.60 Å (uncounted ones from 3.44); Na has 5 O at 2.29–2.52 Å; Nb has 4 O at 1.85–1.86 Å; V has 4 O at 1.71–1.72 Å; As has 4 O at 1.70–1.71 Å; P has 4 O at 1.55–1.56 Å.
By those neighbours, the Cs polyhedra share corners, edges and faces with one another and form a three-dimensional network; the Na polyhedra share edges with one another and form isolated groups; no two Nb share an anion; no two V share an anion; no two As share an anion; no two P share an anion. All the bonds between cations and anions together form a three-dimensional network.

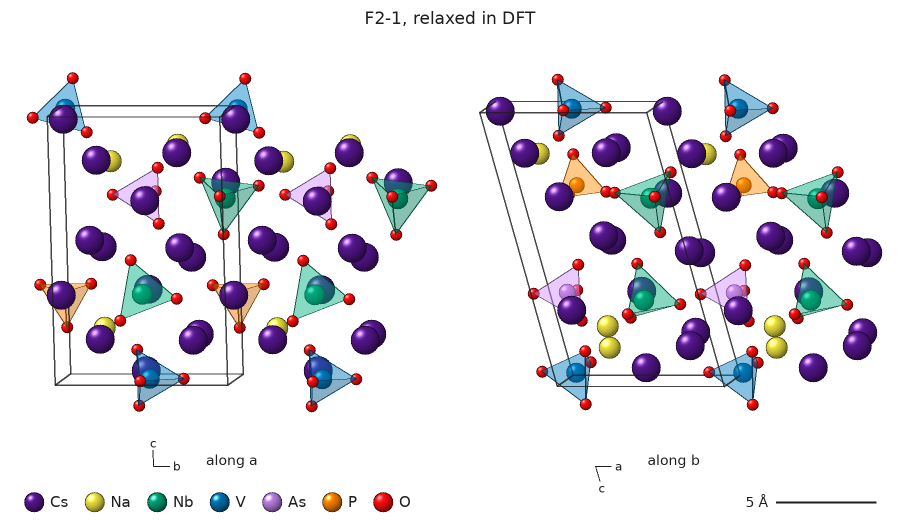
F2-1, relaxed in DFT, seen along a (left) and along b (right), with its conventional cell outlined. Polyhedra are drawn round Nb, V, As and P, and the bonds of Cs and Na are left out.

Volume 21.02 Å³/atom. Energy 0.0 meV/atom above DFT's lowest, where the learned potential had 0.0 above its own lowest of these.
On the final k-mesh, 3×3×2, the largest force is 0.018 eV/Å.
The gap is 4.14 eV, and direct to within 0.005 eV.
The valence top lies at k = (0.000, 0.000, 0.000) in the calculated cell's axes, and is 96% O p and 3% Cs p. Its inverse masses along x, y and z are 0.05, 0.40 and 0.01 per electron mass.
The conduction bottom lies at k = (0.000, 0.000, 0.500) in the calculated cell's axes, and is 77% V d, 15% O p and 4% Cs d. Its inverse masses along x, y and z are 0.43, 0.43 and 0.05 per electron mass.
The relaxation and the bands in r²SCAN+rVV10 took 51.4 CPU core-hours.
In our DFT code, on that code's own k-mesh, r²SCAN without rVV10 gives a gap of 4.16 eV and the hybrid with 34.3% exact exchange 7.19 eV. That share is 1/ε∞, with ε∞ = 2.91 from r²SCAN's linear response for F2-5. Adding the shift gives 7.17 eV.
The density of states per eV and atom, smeared by 0.1 eV, against the energy in eV from the valence top. An orbital's share counts only what lies in the atoms' spheres. Energies with no states are left out. Columns: total, O p, V d, As p, Nb s, Nb d, Cs p, Cs d.
-8.0: 0.38 0.03 0.00 0.00 0.00 0.00 0.22 0.00
-7.8: 0.84 0.02 0.00 0.00 0.00 0.00 0.63 0.00
-7.6: 1.29 0.03 0.00 0.00 0.00 0.00 1.00 0.00
-7.4: 1.31 0.03 0.00 0.00 0.00 0.00 1.05 0.00
-7.2: 0.93 0.02 0.00 0.00 0.00 0.00 0.76 0.00
-7.0: 1.16 0.02 0.00 0.00 0.00 0.00 0.96 0.00
-6.8: 1.15 0.02 0.00 0.00 0.00 0.00 0.97 0.00
-6.6: 1.28 0.03 0.00 0.00 0.00 0.00 1.08 0.00
-6.4: 1.03 0.02 0.00 0.00 0.00 0.00 0.88 0.00
-6.2: 0.18 0.01 0.00 0.00 0.00 0.00 0.13 0.00
-6.0: 0.14 0.03 0.00 0.00 0.00 0.00 0.06 0.00
-5.8: 0.01 0.00 0.00 0.00 0.00 0.00 0.00 0.00
-4.4: 0.03 0.01 0.00 0.00 0.00 0.00 0.00 0.00
-4.2: 0.38 0.20 0.00 0.01 0.00 0.00 0.02 0.00
-4.0: 0.50 0.25 0.00 0.06 0.00 0.00 0.03 0.00
-3.8: 0.30 0.15 0.00 0.06 0.00 0.00 0.02 0.00
-3.6: 0.05 0.02 0.00 0.01 0.00 0.00 0.00 0.00
-3.0: 0.25 0.13 0.04 0.00 0.00 0.01 0.01 0.00
-2.8: 1.19 0.62 0.17 0.00 0.00 0.08 0.03 0.00
-2.6: 1.59 0.81 0.16 0.00 0.00 0.14 0.06 0.01
-2.4: 1.02 0.51 0.08 0.00 0.00 0.09 0.05 0.01
-2.2: 0.30 0.17 0.01 0.00 0.00 0.01 0.01 0.00
-2.0: 0.50 0.31 0.00 0.00 0.00 0.00 0.01 0.00
-1.8: 0.51 0.32 0.00 0.00 0.04 0.00 0.01 0.00
-1.6: 0.90 0.57 0.00 0.00 0.04 0.00 0.03 0.01
-1.4: 1.26 0.80 0.00 0.00 0.01 0.00 0.05 0.01
-1.2: 0.85 0.55 0.00 0.00 0.00 0.00 0.03 0.01
-1.0: 0.86 0.55 0.00 0.00 0.00 0.01 0.03 0.01
-0.8: 1.05 0.70 0.00 0.00 0.00 0.00 0.03 0.01
-0.6: 1.33 0.93 0.00 0.00 0.00 0.00 0.03 0.01
-0.4: 1.04 0.75 0.00 0.00 0.00 0.00 0.02 0.01
-0.2: 0.36 0.26 0.00 0.00 0.00 0.00 0.01 0.00
0.0: 0.31 0.23 0.00 0.00 0.00 0.00 0.01 0.00
0.2: 0.01 0.01 0.00 0.00 0.00 0.00 0.00 0.00
4.0: 0.03 0.00 0.02 0.00 0.00 0.00 0.00 0.00
4.2: 0.44 0.07 0.28 0.00 0.00 0.00 0.00 0.01
4.4: 0.37 0.06 0.23 0.00 0.00 0.00 0.00 0.01
4.6: 0.09 0.01 0.01 0.00 0.00 0.00 0.00 0.01
4.8: 0.11 0.01 0.00 0.00 0.00 0.00 0.01 0.01
5.0: 0.20 0.02 0.03 0.00 0.00 0.01 0.00 0.03
5.2: 0.43 0.05 0.06 0.00 0.00 0.04 0.01 0.05
5.4: 0.85 0.11 0.15 0.00 0.00 0.12 0.01 0.09
5.6: 1.04 0.15 0.18 0.00 0.00 0.16 0.01 0.10
5.8: 0.81 0.11 0.10 0.00 0.00 0.09 0.01 0.11
6.0: 0.62 0.07 0.04 0.00 0.00 0.05 0.01 0.11

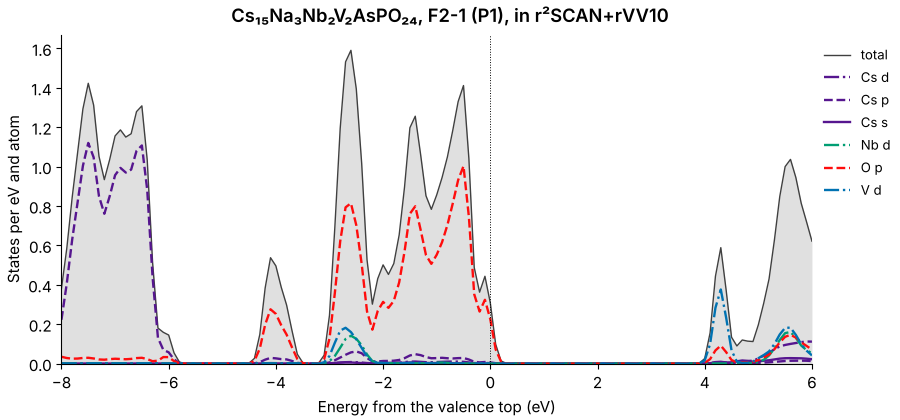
Density of states of F2-1, smeared by 0.1 eV. The gap on the k-mesh is 4.14 eV. The valence top has most weight on O p, and the conduction bottom on V d. No bands along a path were calculated for this cell of 48 atoms.

F2-16, an ordering of polymorph F2, has 48 atoms in the cell that was calculated.
Its relaxation, from the learned potential's structure, with the volume in Å³/atom, the pressure in GPa, the largest force in eV/Å and the energy in meV/atom above the last step's:
21.022 +0.15 0.331 +0.30
21.445 -0.51 0.318 +1.21
21.021 +0.01 0.039 0.00
Relaxed:
P1; a 8.437, b 8.728, c 14.246, α 89.3, β 74.2, γ 88.3
Cs 0.494 0.725 0.542
Cs 0.332 0.228 0.860
Cs 0.669 0.266 0.159
Cs 0.487 0.244 0.515
Cs 0.331 0.764 0.831
Cs 0.377 0.542 0.332
Cs 0.705 0.449 0.724
Cs 0.954 0.542 0.971
Cs 0.005 0.269 0.459
Cs 0.165 0.740 0.160
Cs 0.980 0.749 0.496
Cs 0.159 0.276 0.156
Cs 0.771 0.989 0.330
Cs 0.105 0.016 0.673
Cs 0.556 0.943 0.018
Na 0.691 0.723 0.181
Na 0.819 0.798 0.809
Na 0.842 0.195 0.872
Nb 0.158 0.488 0.684
Nb 0.317 0.004 0.333
V 0.658 0.986 0.677
V 0.997 0.002 0.005
As 0.521 0.517 0.990
P 0.843 0.516 0.305
O 0.011 0.527 0.328
O 0.368 0.478 0.701
O 0.537 0.572 0.101
O 0.761 0.364 0.346
O 0.035 0.331 0.756
O 0.320 0.515 0.990
O 0.059 0.675 0.727
O 0.965 0.197 0.003
O 0.728 0.655 0.348
O 0.182 0.473 0.551
O 0.957 0.933 0.901
O 0.873 0.521 0.192
O 0.308 0.942 0.460
O 0.776 0.055 0.568
O 0.198 0.968 0.004
O 0.111 0.983 0.314
O 0.455 0.022 0.683
O 0.866 0.922 0.107
O 0.694 0.792 0.680
O 0.626 0.645 0.906
O 0.368 0.209 0.320
O 0.707 0.063 0.776
O 0.610 0.339 0.960
O 0.471 0.888 0.241
Cs has 5 to 9 O at 2.82–3.58 Å (uncounted ones from 3.45); Na has 5 O at 2.28–2.56 Å; Nb has 4 O at 1.85–1.86 Å; V has 4 O at 1.71–1.72 Å; As has 4 O at 1.70–1.71 Å; P has 4 O at 1.55–1.56 Å.
By those neighbours, the Cs polyhedra share corners, edges and faces with one another and form a three-dimensional network; the Na polyhedra share edges with one another and form isolated groups; no two Nb share an anion; no two V share an anion; no two As share an anion; no two P share an anion. All the bonds between cations and anions together form a three-dimensional network.

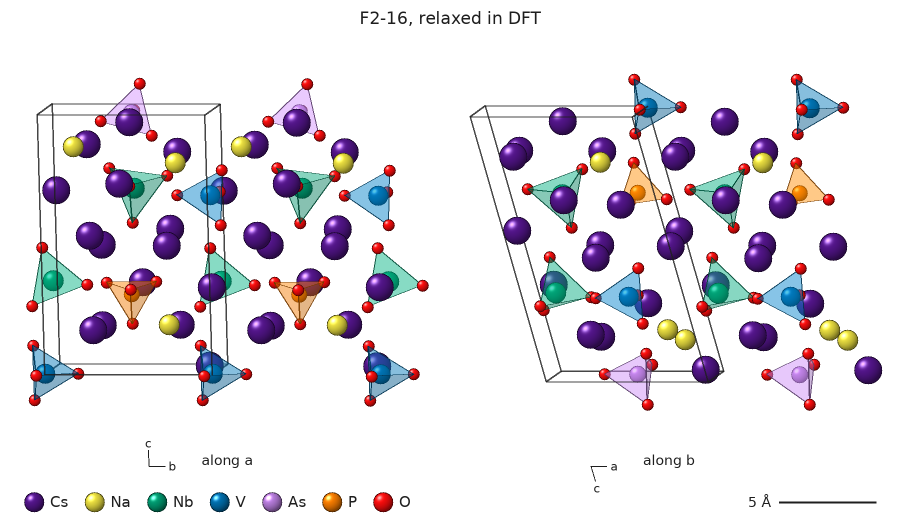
F2-16, relaxed in DFT, seen along a (left) and along b (right), with its conventional cell outlined. Polyhedra are drawn round Nb, V, As and P, and the bonds of Cs and Na are left out.

Volume 21.02 Å³/atom. Energy +1.0 meV/atom above DFT's lowest, where the learned potential had +1.1 above its own lowest of these.
On the final k-mesh, 3×3×2, the largest force is 0.040 eV/Å.
The gap is 4.18 eV, and direct to within 0.005 eV.
The valence top lies at k = (0.000, 0.000, 0.000) in the calculated cell's axes, and is 96% O p and 3% Cs p. Its inverse masses along x, y and z are 0.05, 0.40 and 0.01 per electron mass.
The conduction bottom lies at k = (0.000, 0.000, 0.500) in the calculated cell's axes, and is 76% V d, 16% O p and 3% Cs d. Its inverse masses along x, y and z are 0.28, 0.16 and 0.17 per electron mass.
The relaxation and the bands in r²SCAN+rVV10 took 49.65 CPU core-hours.
In our DFT code, on that code's own k-mesh, r²SCAN without rVV10 gives a gap of 4.20 eV and the hybrid with 34.3% exact exchange 7.19 eV. That share is 1/ε∞, with ε∞ = 2.91 from r²SCAN's linear response for F2-5. Adding the shift gives 7.17 eV.
The density of states per eV and atom, smeared by 0.1 eV, against the energy in eV from the valence top. An orbital's share counts only what lies in the atoms' spheres. Energies with no states are left out. Columns: total, O p, V d, As p, Nb s, Nb d, Cs p, Cs d.
-8.0: 0.39 0.03 0.00 0.00 0.00 0.00 0.24 0.00
-7.8: 0.88 0.03 0.00 0.00 0.00 0.00 0.63 0.00
-7.6: 1.27 0.03 0.00 0.00 0.00 0.00 0.98 0.00
-7.4: 1.29 0.03 0.00 0.00 0.00 0.00 1.02 0.00
-7.2: 1.01 0.03 0.00 0.00 0.00 0.00 0.81 0.00
-7.0: 1.17 0.02 0.00 0.00 0.00 0.00 0.96 0.00
-6.8: 1.17 0.02 0.00 0.00 0.00 0.00 0.99 0.00
-6.6: 1.31 0.02 0.00 0.00 0.00 0.00 1.12 0.00
-6.4: 0.95 0.02 0.00 0.00 0.00 0.00 0.82 0.00
-6.2: 0.17 0.02 0.00 0.00 0.00 0.00 0.12 0.00
-6.0: 0.14 0.03 0.00 0.00 0.00 0.00 0.06 0.00
-5.8: 0.01 0.00 0.00 0.00 0.00 0.00 0.00 0.00
-4.4: 0.03 0.01 0.00 0.00 0.00 0.00 0.00 0.00
-4.2: 0.42 0.21 0.00 0.02 0.00 0.00 0.02 0.00
-4.0: 0.60 0.31 0.00 0.08 0.00 0.00 0.03 0.00
-3.8: 0.20 0.10 0.00 0.04 0.00 0.00 0.01 0.00
-3.6: 0.01 0.01 0.00 0.00 0.00 0.00 0.00 0.00
-3.2: 0.01 0.00 0.00 0.00 0.00 0.00 0.00 0.00
-3.0: 0.26 0.13 0.04 0.00 0.00 0.01 0.01 0.00
-2.8: 1.13 0.59 0.15 0.00 0.00 0.08 0.03 0.01
-2.6: 1.65 0.84 0.18 0.00 0.00 0.14 0.06 0.01
-2.4: 1.00 0.50 0.08 0.00 0.00 0.10 0.05 0.01
-2.2: 0.23 0.13 0.01 0.00 0.00 0.01 0.01 0.00
-2.0: 0.53 0.33 0.00 0.00 0.00 0.00 0.01 0.00
-1.8: 0.48 0.31 0.00 0.00 0.04 0.00 0.01 0.00
-1.6: 0.98 0.62 0.00 0.00 0.04 0.00 0.03 0.01
-1.4: 1.21 0.77 0.00 0.00 0.01 0.00 0.05 0.01
-1.2: 0.85 0.55 0.00 0.00 0.00 0.00 0.03 0.01
-1.0: 0.88 0.57 0.00 0.00 0.00 0.01 0.03 0.01
-0.8: 1.05 0.71 0.00 0.00 0.00 0.00 0.03 0.01
-0.6: 1.31 0.92 0.00 0.00 0.00 0.00 0.03 0.01
-0.4: 1.05 0.76 0.00 0.00 0.00 0.00 0.02 0.01
-0.2: 0.37 0.27 0.00 0.00 0.00 0.00 0.01 0.00
0.0: 0.31 0.22 0.00 0.00 0.00 0.00 0.01 0.00
0.2: 0.01 0.01 0.00 0.00 0.00 0.00 0.00 0.00
4.0: 0.02 0.00 0.01 0.00 0.00 0.00 0.00 0.00
4.2: 0.46 0.07 0.29 0.00 0.00 0.00 0.00 0.01
4.4: 0.36 0.06 0.22 0.00 0.00 0.00 0.00 0.01
4.6: 0.09 0.00 0.01 0.00 0.00 0.00 0.00 0.01
4.8: 0.12 0.01 0.00 0.00 0.00 0.00 0.01 0.01
5.0: 0.13 0.01 0.01 0.00 0.00 0.01 0.00 0.02
5.2: 0.48 0.05 0.07 0.00 0.00 0.04 0.01 0.06
5.4: 0.89 0.11 0.16 0.00 0.00 0.12 0.01 0.10
5.6: 1.01 0.14 0.17 0.00 0.00 0.15 0.01 0.10
5.8: 0.82 0.11 0.09 0.00 0.00 0.10 0.01 0.11
6.0: 0.61 0.07 0.04 0.00 0.00 0.05 0.01 0.11

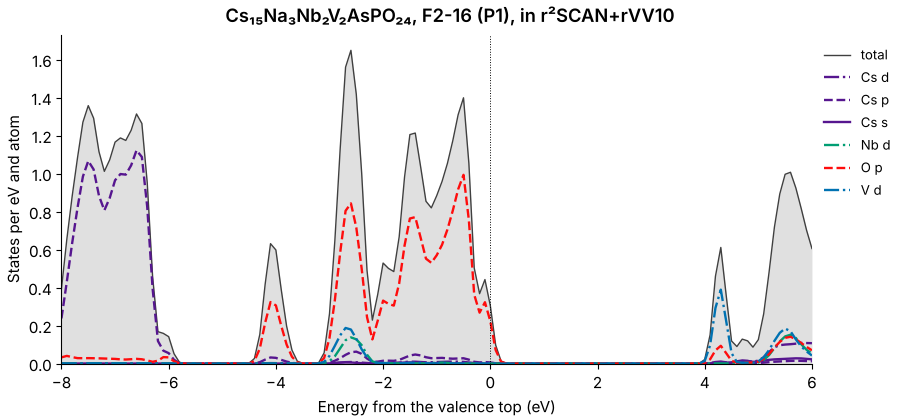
Density of states of F2-16, smeared by 0.1 eV. The gap on the k-mesh is 4.18 eV. The valence top has most weight on O p, and the conduction bottom on V d. No bands along a path were calculated for this cell of 48 atoms.

F2-38, an ordering of polymorph F2, has 48 atoms in the cell that was calculated.
Its relaxation, from the learned potential's structure, with the volume in Å³/atom, the pressure in GPa, the largest force in eV/Å and the energy in meV/atom above the last step's:
21.041 +0.14 0.304 +0.38
21.464 -0.49 0.306 +1.22
21.040 +0.02 0.039 0.00
Relaxed:
P1; a 8.421, b 8.549, c 14.585, α 89.6, β 74.1, γ 89.1
Cs 0.460 0.733 0.558
Cs 0.317 0.228 0.855
Cs 0.676 0.253 0.160
Cs 0.498 0.263 0.512
Cs 0.328 0.768 0.827
Cs 0.390 0.559 0.324
Cs 0.710 0.445 0.718
Cs 0.956 0.543 0.968
Cs 0.022 0.264 0.458
Cs 0.158 0.745 0.155
Cs 0.991 0.739 0.508
Cs 0.143 0.259 0.158
Cs 0.774 0.957 0.340
Cs 0.111 0.045 0.669
Cs 0.550 0.963 0.003
Na 0.689 0.743 0.156
Na 0.833 0.803 0.805
Na 0.847 0.194 0.872
Nb 0.326 0.012 0.329
Nb 0.513 0.510 0.989
V 0.667 0.989 0.675
V 0.152 0.490 0.694
As 0.842 0.503 0.318
P 0.996 0.001 0.996
O 0.035 0.535 0.328
O 0.349 0.477 0.705
O 0.524 0.570 0.108
O 0.801 0.309 0.331
O 0.031 0.357 0.771
O 0.295 0.512 0.987
O 0.076 0.677 0.719
O 0.966 0.181 0.999
O 0.702 0.606 0.403
O 0.162 0.449 0.577
O 0.966 0.941 0.901
O 0.836 0.559 0.207
O 0.315 0.955 0.454
O 0.789 0.054 0.568
O 0.176 0.968 0.998
O 0.122 0.980 0.308
O 0.464 0.032 0.680
O 0.874 0.922 0.082
O 0.694 0.790 0.679
O 0.630 0.652 0.899
O 0.368 0.223 0.316
O 0.724 0.066 0.770
O 0.602 0.311 0.960
O 0.489 0.904 0.239
Cs has 4 to 8 O at 2.81–3.58 Å (uncounted ones from 3.47); Na has 4 or 5 O at 2.23–2.51 Å; Nb has 4 O at 1.84–1.86 Å; V has 4 O at 1.71–1.73 Å; As has 4 O at 1.70 Å; P has 4 O at 1.55–1.56 Å.
By those neighbours, the Cs polyhedra share corners, edges and faces with one another and form a three-dimensional network; the Na polyhedra share edges with one another and form isolated groups; no two Nb share an anion; no two V share an anion; no two As share an anion; no two P share an anion. All the bonds between cations and anions together form a three-dimensional network.

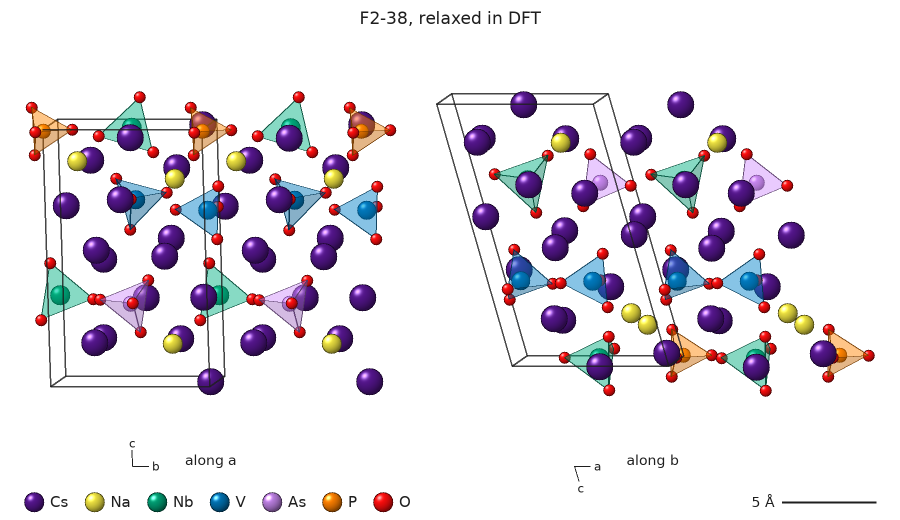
F2-38, relaxed in DFT, seen along a (left) and along b (right), with its conventional cell outlined. Polyhedra are drawn round Nb, V, As and P, and the bonds of Cs and Na are left out.

Volume 21.04 Å³/atom. Energy +1.4 meV/atom above DFT's lowest, where the learned potential had +1.9 above its own lowest of these.
On the final k-mesh, 3×3×2, the largest force is 0.039 eV/Å.
The gap is 4.15 eV, and direct to within rounding.
The valence top lies at k = (0.000, 0.000, 0.500) in the calculated cell's axes, and is 96% O p. Its inverse masses along x, y and z are 0.07, 0.09 and 0.00 per electron mass.
The conduction bottom lies at k = (0.000, 0.000, 0.000) in the calculated cell's axes, and is 77% V d, 15% O p and 4% Cs d. Its inverse masses along x, y and z are 0.44, 0.39 and 0.02 per electron mass.
The relaxation and the bands in r²SCAN+rVV10 took 52.97 CPU core-hours.
In our DFT code, on that code's own k-mesh, r²SCAN without rVV10 gives a gap of 4.17 eV and the hybrid with 34.3% exact exchange 7.29 eV. That share is 1/ε∞, with ε∞ = 2.91 from r²SCAN's linear response for F2-5. Adding the shift gives 7.27 eV.
The density of states per eV and atom, smeared by 0.1 eV, against the energy in eV from the valence top. An orbital's share counts only what lies in the atoms' spheres. Energies with no states are left out. Columns: total, O p, V d, As p, Nb d, Cs p, Cs d.
-8.0: 0.20 0.02 0.00 0.00 0.00 0.11 0.00
-7.8: 0.92 0.02 0.00 0.00 0.00 0.70 0.00
-7.6: 1.38 0.03 0.00 0.00 0.00 1.08 0.00
-7.4: 1.19 0.02 0.00 0.00 0.00 0.95 0.00
-7.2: 0.91 0.02 0.00 0.00 0.00 0.74 0.00
-7.0: 1.13 0.02 0.00 0.00 0.00 0.93 0.00
-6.8: 1.08 0.03 0.00 0.00 0.00 0.89 0.00
-6.6: 1.46 0.04 0.00 0.00 0.00 1.21 0.00
-6.4: 1.04 0.03 0.00 0.00 0.00 0.88 0.00
-6.2: 0.32 0.03 0.00 0.00 0.00 0.22 0.00
-6.0: 0.05 0.01 0.00 0.00 0.00 0.03 0.00
-4.4: 0.07 0.04 0.00 0.00 0.00 0.00 0.00
-4.2: 0.39 0.21 0.00 0.00 0.00 0.02 0.00
-4.0: 0.27 0.14 0.00 0.03 0.00 0.01 0.00
-3.8: 0.41 0.20 0.00 0.09 0.00 0.03 0.00
-3.6: 0.10 0.05 0.00 0.02 0.00 0.01 0.00
-3.0: 0.17 0.09 0.02 0.00 0.01 0.00 0.00
-2.8: 0.99 0.51 0.12 0.00 0.08 0.02 0.00
-2.6: 1.70 0.87 0.20 0.00 0.13 0.06 0.01
-2.4: 1.12 0.56 0.10 0.00 0.10 0.05 0.01
-2.2: 0.28 0.15 0.01 0.00 0.02 0.01 0.00
-2.0: 0.43 0.27 0.00 0.00 0.00 0.01 0.00
-1.8: 0.55 0.35 0.00 0.00 0.00 0.02 0.00
-1.6: 0.84 0.53 0.00 0.00 0.00 0.02 0.01
-1.4: 1.12 0.71 0.00 0.00 0.00 0.04 0.01
-1.2: 0.97 0.62 0.00 0.00 0.00 0.04 0.01
-1.0: 0.92 0.60 0.00 0.00 0.00 0.03 0.01
-0.8: 1.03 0.69 0.00 0.00 0.00 0.03 0.01
-0.6: 1.14 0.79 0.00 0.00 0.00 0.02 0.01
-0.4: 1.27 0.90 0.00 0.00 0.00 0.03 0.01
-0.2: 0.37 0.27 0.00 0.00 0.00 0.01 0.00
0.0: 0.40 0.29 0.00 0.00 0.00 0.01 0.00
0.2: 0.02 0.02 0.00 0.00 0.00 0.00 0.00
4.0: 0.02 0.00 0.01 0.00 0.00 0.00 0.00
4.2: 0.34 0.05 0.22 0.00 0.00 0.00 0.01
4.4: 0.47 0.07 0.30 0.00 0.00 0.00 0.01
4.6: 0.05 0.00 0.02 0.00 0.00 0.00 0.00
4.8: 0.10 0.00 0.00 0.00 0.00 0.00 0.01
5.0: 0.16 0.01 0.01 0.00 0.00 0.00 0.02
5.2: 0.40 0.04 0.06 0.00 0.03 0.01 0.05
5.4: 0.85 0.10 0.14 0.00 0.12 0.01 0.09
5.6: 0.99 0.14 0.18 0.00 0.17 0.01 0.09
5.8: 0.80 0.11 0.11 0.00 0.10 0.01 0.10
6.0: 0.62 0.07 0.04 0.00 0.05 0.01 0.11

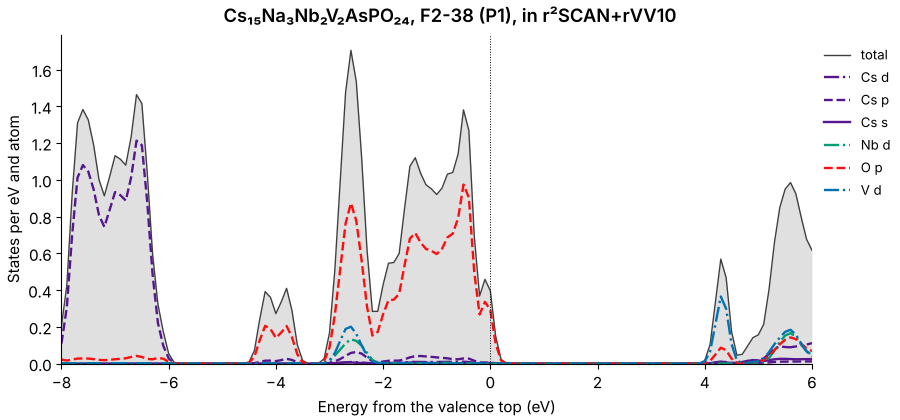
Density of states of F2-38, smeared by 0.1 eV. The gap on the k-mesh is 4.15 eV. The valence top has most weight on O p, and the conduction bottom on V d. No bands along a path were calculated for this cell of 48 atoms.
